# Adsorption of small molecules: Ba4Ti3Si3, polymorph S13 (part 2 of 2)

Calculated in a learned interatomic potential, except where DFT or a functional is named. The DFT runs are in VASP (r²SCAN+rVV10).

Ba4Ti3Si3 is treated as an alloy, with no charges.

## The check in DFT

For H₂O alone:

```
  FREE ENERGIE OF THE ION-ELECTRON SYSTEM (eV)
  ---------------------------------------------------
  free  energy   TOTEN  =       -15.06444121 eV

  energy  without entropy=      -15.06444121  energy(sigma->0) =      -15.06444121
```

So E = −1116.9329 − (−1098.7571) − (−15.0644) = −3.111 eV, against PET-MAD's −3.060. The largest force on the molecule's atoms is 0.10 eV/Å.

With CO₂:

```
       N       E                     dE             d eps       ncg     rms          rms(c)
DAV:   1    -0.124901252881E+04   -0.12490E+04   -0.13413E+02  8280   0.335E+01    0.312E+01
DAV:   2    -0.782047718195E+04   -0.65715E+04   -0.58827E+04  9165   0.254E+02    0.188E+03
DAV:   3    -0.973334540109E+04   -0.19129E+04   -0.21926E+04 10155   0.633E+02    0.415E+02
DAV:   4    -0.247108429557E+04    0.72623E+04   -0.75266E+03  7470   0.664E+02    0.150E+02
DAV:   5     0.300730264752E+02    0.25012E+04   -0.62244E+03 10485   0.194E+02    0.149E+02
DAV:   6    -0.508397340321E+03   -0.53847E+03   -0.58503E+03 10500   0.188E+02    0.187E+02
DAV:   7    -0.938329815482E+03   -0.42993E+03   -0.36747E+03 10350   0.159E+02    0.149E+02
DAV:   8    -0.107620144025E+04   -0.13787E+03   -0.14558E+03  9900   0.101E+02    0.411E+01
DAV:   9    -0.107276866225E+04    0.34328E+01   -0.73293E+02  9675   0.690E+01    0.202E+01
DAV:  10    -0.110051061986E+04   -0.27742E+02   -0.33694E+02  9870   0.746E+01    0.122E+01
DAV:  11    -0.112296064635E+04   -0.22450E+02   -0.22427E+02  9645   0.310E+01    0.119E+01
DAV:  12    -0.112787947899E+04   -0.49188E+01   -0.14962E+02  9435   0.408E+01    0.126E+01
DAV:  13    -0.112991635906E+04   -0.20369E+01   -0.56233E+01  9285   0.160E+01    0.127E+01
DAV:  14    -0.112697347705E+04    0.29429E+01   -0.32130E+01  9015   0.205E+01    0.803E+00
DAV:  15    -0.112879850320E+04   -0.18250E+01   -0.19366E+01  9180   0.134E+01    0.102E+01
DAV:  16    -0.112898289847E+04   -0.18440E+00   -0.67586E+00  9210   0.899E+00    0.106E+01
DAV:  17    -0.112888428276E+04    0.98616E-01   -0.36151E+00  9315   0.708E+00    0.974E+00
DAV:  18    -0.112794563938E+04    0.93864E+00   -0.29234E+00  9540   0.577E+00    0.731E+00
DAV:  19    -0.112811286881E+04   -0.16723E+00   -0.13052E+00  9615   0.425E+00    0.659E+00
DAV:  20    -0.112810169002E+04    0.11179E-01   -0.52936E-01  9240   0.337E+00    0.654E+00
DAV:  21    -0.112807456628E+04    0.27124E-01   -0.40027E-01  8715   0.276E+00    0.653E+00
DAV:  22    -0.112833397029E+04   -0.25940E+00   -0.48934E-01  9045   0.254E+00    0.639E+00
DAV:  23    -0.112796135812E+04    0.37261E+00   -0.54666E-01  8610   0.216E+00    0.541E+00
DAV:  24    -0.112789706756E+04    0.64291E-01   -0.22962E-01  9930   0.178E+00    0.504E+00
DAV:  25    -0.112771229999E+04    0.18477E+00   -0.15462E-01  9210   0.133E+00    0.468E+00
DAV:  26    -0.112755566911E+04    0.15663E+00   -0.11931E-01  9045   0.994E-01    0.436E+00
DAV:  27    -0.112740940987E+04    0.14626E+00   -0.97988E-02  9105   0.985E-01    0.401E+00
DAV:  28    -0.112736038561E+04    0.49024E-01   -0.30154E-02  9225   0.665E-01    0.382E+00
DAV:  29    -0.112730172573E+04    0.58660E-01   -0.22741E-02  8895   0.562E-01    0.362E+00
DAV:  30    -0.112714622627E+04    0.15550E+00   -0.10983E-01  8595   0.804E-01    0.316E+00
DAV:  31    -0.112708980082E+04    0.56425E-01   -0.66442E-02  9900   0.781E-01    0.287E+00
DAV:  32    -0.112707897586E+04    0.10825E-01   -0.16512E-02  9780   0.514E-01    0.276E+00
DAV:  33    -0.112703884364E+04    0.40132E-01   -0.26458E-02  8565   0.404E-01    0.254E+00
DAV:  34    -0.112700163131E+04    0.37212E-01   -0.34696E-02  8805   0.477E-01    0.228E+00
DAV:  35    -0.112700237729E+04   -0.74598E-03   -0.91244E-03  9360   0.393E-01    0.217E+00
DAV:  36    -0.112700132924E+04    0.10481E-02   -0.47055E-03  8325   0.224E-01    0.208E+00
DAV:  37    -0.112699269870E+04    0.86305E-02   -0.47896E-03  8220   0.222E-01    0.199E+00
DAV:  38    -0.112698749812E+04    0.52006E-02   -0.29072E-03  7605   0.127E-01    0.187E+00
DAV:  39    -0.112697934898E+04    0.81491E-02   -0.41526E-03  8760   0.147E-01    0.177E+00
DAV:  40    -0.112697614284E+04    0.32061E-02   -0.18630E-03  7725   0.136E-01    0.167E+00
DAV:  41    -0.112697489151E+04    0.12513E-02   -0.67749E-04  6945   0.106E-01    0.163E+00
DAV:  42    -0.112696967627E+04    0.52152E-02   -0.23475E-03  7785   0.128E-01    0.155E+00
DAV:  43    -0.112696629090E+04    0.33854E-02   -0.18128E-03  8370   0.129E-01    0.147E+00
DAV:  44    -0.112696272867E+04    0.35622E-02   -0.19349E-03  8130   0.105E-01    0.141E+00
DAV:  45    -0.112695920626E+04    0.35224E-02   -0.22302E-03  7860   0.120E-01    0.134E+00
DAV:  46    -0.112695726937E+04    0.19369E-02   -0.12185E-03  8190   0.103E-01    0.132E+00
DAV:  47    -0.112721242708E+04   -0.25516E+00   -0.87957E-01  8670   0.163E+00    0.416E+00
DAV:  48    -0.112721146272E+04    0.96437E-03   -0.14108E-01  9570   0.109E+00    0.420E+00
DAV:  49    -0.112721601463E+04   -0.45519E-02   -0.17804E-02  9870   0.492E-01    0.423E+00
DAV:  50    -0.112719840213E+04    0.17613E-01   -0.43273E-03  8025   0.272E-01    0.408E+00
DAV:  51    -0.112718655291E+04    0.11849E-01   -0.80203E-03  9315   0.312E-01    0.396E+00
DAV:  52    -0.112699542404E+04    0.19113E+00   -0.10604E+00  7980   0.295E+00    0.219E+00
DAV:  53    -0.112695261394E+04    0.42810E-01   -0.30198E-01 10020   0.226E+00    0.149E+00
DAV:  54    -0.112695346806E+04   -0.85412E-03   -0.38220E-02  9960   0.800E-01    0.118E+00
DAV:  55    -0.112694844205E+04    0.50260E-02   -0.17009E-02 10080   0.536E-01    0.102E+00
DAV:  56    -0.112695099380E+04   -0.25517E-02   -0.46725E-03  9060   0.349E-01    0.955E-01
DAV:  57    -0.112694714424E+04    0.38496E-02   -0.35341E-02  8475   0.433E-01    0.739E-01
DAV:  58    -0.112694801385E+04   -0.86962E-03   -0.66324E-03  9030   0.362E-01    0.632E-01
DAV:  59    -0.112694834019E+04   -0.32634E-03   -0.21789E-03  8625   0.164E-01    0.566E-01
DAV:  60    -0.112694876944E+04   -0.42924E-03   -0.25214E-03  7560   0.167E-01    0.440E-01
DAV:  61    -0.112694911785E+04   -0.34842E-03   -0.29764E-03  9105   0.189E-01    0.374E-01
DAV:  62    -0.112694944774E+04   -0.32989E-03   -0.20757E-03  8490   0.182E-01    0.366E-01
DAV:  63    -0.112694953186E+04   -0.84123E-04   -0.84674E-04  5865   0.140E-01    0.350E-01
DAV:  64    -0.112694917570E+04    0.35617E-03   -0.44815E-04  6405   0.963E-02    0.311E-01
DAV:  65    -0.112694902802E+04    0.14768E-03   -0.25374E-04  5520   0.833E-02    0.284E-01
DAV:  66    -0.112694885485E+04    0.17316E-03   -0.22278E-04  5895   0.764E-02    0.261E-01
DAV:  67    -0.112694866197E+04    0.19288E-03   -0.28912E-04  5850   0.707E-02    0.229E-01
DAV:  68    -0.112694861576E+04    0.46217E-04   -0.18108E-04  4485   0.677E-02
   1 F= -.11269486E+04 E0= -.11267921E+04  d E =-.312990E+00

  FREE ENERGIE OF THE ION-ELECTRON SYSTEM (eV)
  ---------------------------------------------------
  free  energy   TOTEN  =     -1126.94861576 eV

  energy  without entropy=    -1126.63562528  energy(sigma->0) =    -1126.79212052

 dipolmoment           0.000000      0.000000      0.035934 electrons x Angstroem

 POSITION                                       TOTAL-FORCE (eV/Angst)
 -----------------------------------------------------------------------------------
      2.23073      3.37768     25.63190         0.526190     -0.112576     -0.209963
      1.49687      4.45696     25.47000        -0.145278      0.160945      0.120226
      1.63869      2.30576     26.00263        -0.276436     -0.168385      0.188784
      6.16994      4.93933     10.71778         0.043782     -0.029709      0.039597
      1.74532      0.31152     11.57030        -0.014976     -0.021404      0.025017
      7.28274      9.92338     15.33997        -0.022107     -0.149833      0.023198
      3.15258      3.44425     15.43955        -0.022948     -0.031294      0.144897
      6.85477      8.48648     17.27509         0.038886      0.001915     -0.033470
      2.93913      2.09503     17.42835         0.006258      0.026683     -0.059199
      2.88624      6.98062     18.94691        -0.011293      0.020691     -0.012435
      5.86481      4.55510     18.95921        -0.016664     -0.030476      0.013213
      6.58338      0.63499     18.96086        -0.027893     -0.020927      0.023219
      2.20757     10.89326     18.96393         0.037432      0.038285      0.048207
      5.91637      9.63459     19.19934         0.061561     -0.001124      0.079193
      2.04236      3.26504     19.32637         0.009198      0.015355     -0.090044
      5.23099     10.78962     21.61539        -0.083976     -0.071866     -0.100709
      1.36284      4.48473     21.67321        -0.062848     -0.102724      0.025476
      4.52046      7.05774     21.62812        -0.175485      0.049796      0.010375
      0.67592      0.67415     21.74342        -0.038540      0.060668      0.108538
      1.45827      9.50367     21.78344        -0.017302     -0.010376      0.072021
      5.10409      3.14773     21.84626        -0.008408      0.025061      0.114123
      7.49183     11.04340     17.73624        -0.055467      0.015712     -0.029066
      3.53805      4.65366     17.79359        -0.043505      0.011254     -0.102511
      5.49493      7.06044     19.10250         0.102074      0.027064     -0.149311
      1.64236      0.68721     19.19641         0.015890      0.051083      0.043262
      0.76998      5.54730     19.28208        -0.032507      0.070231      0.010598
      4.60780     11.89776     19.28857        -0.038058      0.002650      0.059817
      0.87900      8.67242     19.35313        -0.008332     -0.003249     -0.071916
      4.54540      2.30799     19.43976        -0.037131      0.075540     -0.153224
      3.64219      9.12429     20.33007         0.036033      0.145673     -0.215772
      7.29784      2.78179     20.40981        -0.039285      0.001778     -0.003506
      7.53709     11.24950     20.48477        -0.138633     -0.156304     -0.074236
      3.68434      4.90571     20.51028        -0.055746     -0.169764      0.044018
      2.83587     11.80747     21.42634         0.177571      0.121869     -0.054628
      6.50026      5.46006     21.40167         0.133833     -0.006046     -0.059567
      6.60801      8.47090     21.45289         0.143504      0.053586     -0.098874
      1.85029      7.01281     21.45587        -0.025714     -0.120916      0.021554
      5.53188      0.62482     21.48295         0.066277     -0.045412      0.054472
      2.73270      2.14345     21.52934         0.136319     -0.045759     -0.094561
      4.46658      4.47378      7.96171        -0.012119      0.079088      0.011668
      0.40624      6.59437      8.49874        -0.001812      0.019757     -0.019856
      4.32383      8.82300      8.61791         0.035134     -0.018885      0.032593
      3.88593      0.40897      9.07562        -0.000987     -0.020332      0.019164
      0.55431     11.06871      9.18012        -0.005215      0.016669     -0.025577
      0.44389      2.53380      9.33090         0.042488     -0.044007     -0.105727
      3.17121      6.06890     11.44926        -0.006355     -0.018847     -0.011119
      4.32867      2.51433     12.44453         0.017711      0.013053     -0.091861
      6.33617     11.67096     12.58218         0.025270      0.021240     -0.090299
      6.73671      7.78639     12.38371        -0.018707     -0.010669     -0.012227
      2.68318     10.02313     12.64803        -0.015821     -0.005153     -0.005767
      0.65050      3.28554     12.91717        -0.008517      0.006100      0.048550
      1.61354      0.04550     15.14016         0.032585      0.023882     -0.049627
      5.52475      5.85363     15.46488        -0.102617      0.051809     -0.003276
      1.58750      6.66807     15.84617         0.012230      0.009988     -0.091376
      5.15224      0.37949     15.97125        -0.016585      0.054386      0.041048
      3.83558      9.38587     16.64082         0.029427     -0.003174      0.046108
      7.46715      2.96701     16.81971         0.006362     -0.011015     -0.020808
      7.47340     11.19887     24.01823         0.003295     -0.002230      0.255808
      3.81693      9.20480     24.00095        -0.029384     -0.042681      0.237152
      3.76966      5.07430     24.08647         0.043248      0.044805      0.248524
      7.36561      2.76701     24.10289        -0.103622     -0.019703      0.018330
      0.28645      6.64610     24.56288         0.006673      0.041144     -0.052763
      3.50141      0.96715     24.68353        -0.068958      0.137079     -0.035476
 -----------------------------------------------------------------------------------
    total drift:                               -0.025439      0.008793      0.097230
```

For CO₂ alone:

```
  FREE ENERGIE OF THE ION-ELECTRON SYSTEM (eV)
  ---------------------------------------------------
  free  energy   TOTEN  =       -25.19075556 eV

  energy  without entropy=      -25.19075556  energy(sigma->0) =      -25.19075556
```

So E = −1126.7921 − (−1098.7571) − (−25.1908) = −2.844 eV, against PET-MAD's −2.876. The largest force on the molecule's atoms is 0.58 eV/Å.

With CO:

```
       N       E                     dE             d eps       ncg     rms          rms(c)
DAV:   1    -0.113510827963E+04   -0.11351E+04   -0.31934E+01  8640   0.840E+00    0.146E+01
DAV:   2    -0.309441565802E+04   -0.19593E+04   -0.74558E+03  8985   0.131E+02    0.560E+02
DAV:   3    -0.325657036151E+04   -0.16215E+03   -0.63706E+03 10200   0.224E+02    0.112E+02
DAV:   4    -0.929804691015E+03    0.23268E+04   -0.26967E+03  9045   0.197E+02    0.177E+02
DAV:   5    -0.105276084795E+04   -0.12296E+03   -0.10224E+03 10080   0.750E+01    0.602E+01
DAV:   6    -0.105943153505E+04   -0.66707E+01   -0.45226E+02 10230   0.546E+01    0.324E+01
DAV:   7    -0.106643714757E+04   -0.70056E+01   -0.41985E+02  9270   0.623E+01    0.187E+01
DAV:   8    -0.109042579491E+04   -0.23989E+02   -0.21063E+02  9645   0.496E+01    0.135E+01
DAV:   9    -0.109877091628E+04   -0.83451E+01   -0.12550E+02  9645   0.266E+01    0.465E+00
DAV:  10    -0.111195947048E+04   -0.13189E+02   -0.10814E+02  8985   0.291E+01    0.465E+00
DAV:  11    -0.111520818019E+04   -0.32487E+01   -0.59970E+01  9600   0.195E+01    0.731E+00
DAV:  12    -0.111833448502E+04   -0.31263E+01   -0.27795E+01  9240   0.146E+01    0.861E+00
DAV:  13    -0.111911421235E+04   -0.77973E+00   -0.14191E+01  9645   0.958E+00    0.924E+00
DAV:  14    -0.111839464817E+04    0.71956E+00   -0.69267E+00  9150   0.758E+00    0.781E+00
DAV:  15    -0.111744868406E+04    0.94596E+00   -0.38888E+00  9480   0.528E+00    0.561E+00
DAV:  16    -0.111673850982E+04    0.71017E+00   -0.29284E+00  9270   0.509E+00    0.336E+00
DAV:  17    -0.111693660421E+04   -0.19809E+00   -0.91009E-01  8880   0.443E+00    0.375E+00
DAV:  18    -0.111706269898E+04   -0.12609E+00   -0.67645E-01  9120   0.277E+00    0.468E+00
DAV:  19    -0.111695495500E+04    0.10774E+00   -0.34595E-01  9540   0.201E+00    0.482E+00
DAV:  20    -0.111662578562E+04    0.32917E+00   -0.31299E-01  9495   0.185E+00    0.335E+00
DAV:  21    -0.111648627159E+04    0.13951E+00   -0.35899E-01  9480   0.158E+00    0.187E+00
DAV:  22    -0.111647035327E+04    0.15918E-01   -0.16923E-01  9480   0.142E+00    0.117E+00
DAV:  23    -0.111646331794E+04    0.70353E-02   -0.10434E-01 10020   0.110E+00    0.835E-01
DAV:  24    -0.111646408966E+04   -0.77172E-03   -0.38995E-02  8820   0.930E-01    0.775E-01
DAV:  25    -0.111646491525E+04   -0.82559E-03   -0.33638E-02  9165   0.619E-01    0.849E-01
DAV:  26    -0.111645708387E+04    0.78314E-02   -0.24444E-02  9225   0.532E-01    0.710E-01
DAV:  27    -0.111645427023E+04    0.28136E-02   -0.13428E-02  9495   0.438E-01    0.508E-01
DAV:  28    -0.111645472335E+04   -0.45312E-03   -0.13420E-02  9585   0.356E-01    0.440E-01
DAV:  29    -0.111645483071E+04   -0.10736E-03   -0.51147E-03  9270   0.281E-01    0.417E-01
DAV:  30    -0.111645545676E+04   -0.62605E-03   -0.23914E-03  8025   0.187E-01    0.414E-01
DAV:  31    -0.111645533503E+04    0.12173E-03   -0.12147E-03  7935   0.158E-01    0.394E-01
DAV:  32    -0.111645501544E+04    0.31959E-03   -0.17614E-03  5760   0.129E-01    0.383E-01
DAV:  33    -0.111645526295E+04   -0.24750E-03   -0.36799E-04  5385   0.880E-02    0.375E-01
DAV:  34    -0.111645534518E+04   -0.82231E-04   -0.19124E-04  5400   0.855E-02    0.361E-01
DAV:  35    -0.111645545569E+04   -0.11052E-03   -0.11322E-04  4440   0.618E-02    0.349E-01
DAV:  36    -0.111645555891E+04   -0.10322E-03   -0.18174E-04  4965   0.557E-02    0.341E-01
DAV:  37    -0.111645560118E+04   -0.42269E-04   -0.57933E-05  4185   0.488E-02
   1 F= -.11164556E+04 E0= -.11162953E+04  d E =-.320617E+00

  FREE ENERGIE OF THE ION-ELECTRON SYSTEM (eV)
  ---------------------------------------------------
  free  energy   TOTEN  =     -1116.45560118 eV

  energy  without entropy=    -1116.13498373  energy(sigma->0) =    -1116.29529245

 dipolmoment           0.000000      0.000000      0.009051 electrons x Angstroem

 POSITION                                       TOTAL-FORCE (eV/Angst)
 -----------------------------------------------------------------------------------
      5.26422      3.42395     25.36395        -0.278524     -0.452095     -0.244087
      5.89476      4.50766     25.27412         0.365282      0.677247      0.140777
      6.16994      4.93933     10.71778         0.046849     -0.027550      0.043052
      1.74532      0.31152     11.57030        -0.015589     -0.021722      0.028069
      7.28274      9.92338     15.33997        -0.009548     -0.140425      0.020939
      3.15258      3.44425     15.43955        -0.027299     -0.021441      0.136781
      6.85477      8.48648     17.27509         0.021083     -0.011286     -0.030735
      2.93913      2.09503     17.42835         0.006509      0.033313     -0.012338
      2.88624      6.98062     18.94691        -0.057684      0.007924     -0.009689
      5.86481      4.55510     18.95921        -0.058840     -0.025062     -0.110884
      6.58338      0.63499     18.96086        -0.032283      0.008411      0.007673
      2.20757     10.89326     18.96393         0.061901      0.026565      0.046456
      5.91637      9.63459     19.19934         0.015695      0.022025      0.048939
      2.04236      3.26504     19.32637         0.086370      0.022939     -0.017361
      5.23528     10.79315     21.60702        -0.102263     -0.092125     -0.012947
      1.35572      4.47042     21.64204        -0.058321     -0.029284     -0.046877
      4.52145      7.05949     21.67084        -0.071884      0.006596      0.114139
      0.67724      0.66381     21.69592        -0.083469      0.076248      0.101708
      1.45496      9.51306     21.76738        -0.010570     -0.002291      0.049435
      5.12376      3.15053     21.89242        -0.050963     -0.085219      0.176130
      7.49183     11.04340     17.73624        -0.049816      0.020653     -0.055469
      3.53805      4.65366     17.79359         0.007434      0.012339     -0.070951
      5.49493      7.06044     19.10250         0.011612     -0.003194     -0.049633
      1.64236      0.68721     19.19641         0.146573      0.030411     -0.099442
      0.76998      5.54730     19.28208        -0.086191      0.090112     -0.111902
      4.60780     11.89776     19.28857        -0.018253      0.058021      0.010221
      0.87900      8.67242     19.35313        -0.078186     -0.007996     -0.086400
      4.54540      2.30799     19.43976         0.015806      0.051279      0.008525
      3.64219      9.12429     20.33007         0.026368      0.103277     -0.137713
      7.29784      2.78179     20.40981        -0.061894      0.014207      0.002258
      7.53295     11.25268     20.47436        -0.149863     -0.224991     -0.088366
      3.69190      4.90587     20.52104        -0.044253     -0.231290      0.129412
      2.83711     11.81743     21.42223         0.210701      0.187368     -0.023742
      6.50044      5.46106     21.36356         0.169004      0.088689     -0.114528
      6.61087      8.47911     21.44674         0.170924      0.084744     -0.014223
      1.83199      7.01397     21.45734         0.041969     -0.173419     -0.104760
      5.55016      0.62770     21.49227         0.075739     -0.108297     -0.057380
      2.73143      2.13919     21.54852         0.013300      0.135355     -0.148228
      4.46658      4.47378      7.96171        -0.012909      0.079192      0.014037
      0.40624      6.59437      8.49874        -0.002877      0.017282     -0.024621
      4.32383      8.82300      8.61791         0.034341     -0.016420      0.030066
      3.88593      0.40897      9.07562        -0.001267     -0.019883      0.020509
      0.55431     11.06871      9.18012        -0.005179      0.015906     -0.023907
      0.44389      2.53380      9.33090         0.040594     -0.044333     -0.101672
      3.17121      6.06890     11.44926        -0.006171     -0.026081     -0.010135
      4.32867      2.51433     12.44453         0.014435      0.008629     -0.086106
      6.33617     11.67096     12.58218         0.024144      0.025576     -0.089582
      6.73671      7.78639     12.38371        -0.017311     -0.003808     -0.018572
      2.68318     10.02313     12.64803        -0.022836     -0.000634     -0.001399
      0.65050      3.28554     12.91717        -0.006909      0.002758      0.047531
      1.61354      0.04550     15.14016         0.033951      0.020394     -0.047980
      5.52475      5.85363     15.46488        -0.076639      0.045207      0.004561
      1.58750      6.66807     15.84617         0.014254      0.006798     -0.067972
      5.15224      0.37949     15.97125        -0.006642      0.062435      0.032319
      3.83558      9.38587     16.64082         0.018641      0.001940      0.052461
      7.46715      2.96701     16.81971        -0.021345     -0.026587     -0.026381
      7.52151     11.23190     24.01323        -0.032167     -0.025453      0.245977
      3.72928      9.26140     24.00512        -0.036755      0.020871      0.197501
      3.52394      5.09152     24.07152        -0.104945     -0.199499      0.232959
      0.06288      2.74734     24.09363        -0.029996     -0.228000      0.244286
      7.15829      6.71662     24.48955         0.001655      0.041272      0.015446
      3.99505      1.14976     24.72753         0.054506      0.142402     -0.056183
 -----------------------------------------------------------------------------------
    total drift:                                0.011062     -0.011916     -0.013864
```

For CO alone:

```
  FREE ENERGIE OF THE ION-ELECTRON SYSTEM (eV)
  ---------------------------------------------------
  free  energy   TOTEN  =       -16.20059487 eV

  energy  without entropy=      -16.20059487  energy(sigma->0) =      -16.20059487
```

So E = −1116.2953 − (−1098.7571) − (−16.2006) = −1.338 eV, against PET-MAD's −1.261. The largest force on the molecule's atoms is 0.78 eV/Å.

## Result

| Molecule | PET-MAD (eV) | DFT at that geometry, where checked (eV) | Closest contacts (Å) |
| --- | --- | --- | --- |
| H₂O, split | −3.06 | −3.11 | H–Ba 2.59, O–Ba 2.59 |
| CO₂ | −2.88 | −2.84 | O–Ba 2.65, C–Ba 2.76 |
| CO | −1.26 | −1.34 | O–Ba 2.66, C–Ba 2.68 |
| H₂O | −0.58 |  | O–Ba 2.86, H–Ba 2.97 |
| NH₃ | −0.44 |  | N–Ba 2.99, H–Ba 3.49 |

DFT differs from PET-MAD by −0.05, +0.03 and −0.08 eV. The largest in size, 0.08 eV, is taken as PET-MAD's error bar for the molecules that were checked.

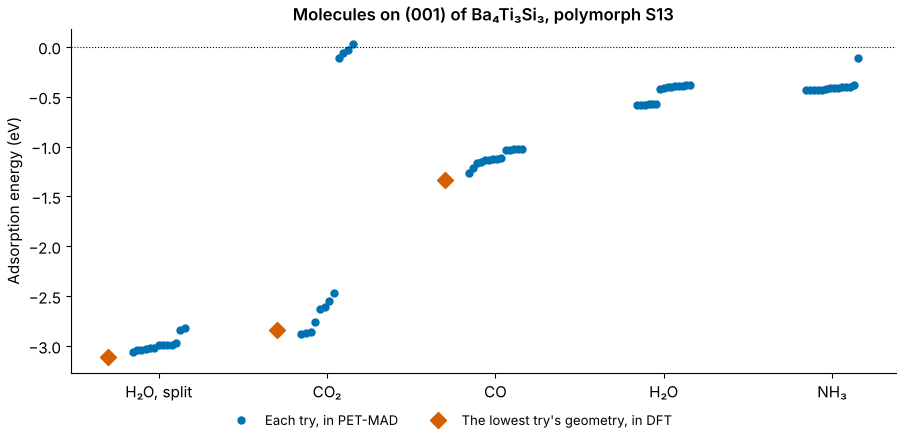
The adsorption energy at the end of each try that counts. Below zero the molecule is bound.

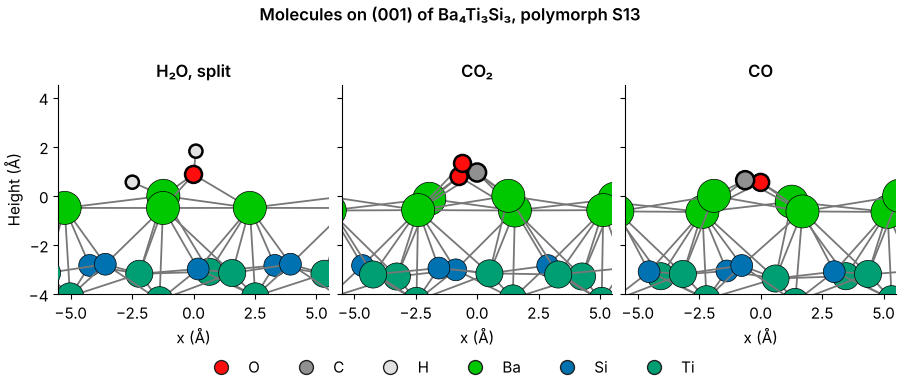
The geometries of the most strongly bound molecules in PET-MAD, seen along y, with a slice of the slab 7.2 Å deep. The molecule's atoms have heavy outlines and are drawn in front, and heights are from the face's outermost atom, which can lie outside the slice.

## Limits

These are static energies at 0 K for one molecule in each cell, with no zero-point energy or entropy. No barrier to splitting was calculated, and a search from random starts can miss the lowest site. Molecules with a spin, such as O₂, were left out, as PET-MAD has none.
